# The electronic structure of Cs6SrCaEuHg2PbCl18, state by state (part 1 of 3)

The nominal charges in Cs6SrCaEuHg2PbCl18 are Cs +1, Sr +2, Ca +2, Eu +2, Hg +2, Pb +2 and Cl -1. A search with a learned interatomic potential found its low states, of which a few were chosen to stand for the rest. The states were relaxed in DFT (VASP 6.6.1, r²SCAN+rVV10, PAW, a cutoff of 600 eV, no spin-orbit coupling and no U), keeping their symmetry. They were picked by the potential's energies, as the lowest states of the close polymorphs and of some unlike ones, with samples of the orderings, so some low states are left out. The relaxations used a coarser k-mesh than the final energies and bands. Spins started parallel, so other magnetic orders weren't tried here. A structure is given by its space group, its conventional cell in Å and degrees, and one atom of each site, with its Wyckoff position and fractional coordinates. Wave vectors and meshes refer to the primitive cell that was calculated, which isn't always the one printed. An atom's neighbours are those within 1.2 times the distance of its nearest, with each distance scaled by the two atoms' covalent radii, and any within the sum of those radii.

F1-1, one ordering of polymorph F1, has 60 atoms in the cell that was calculated.
Its relaxation, from the learned potential's structure, with the volume in Å³/atom, the pressure in GPa, the largest force in eV/Å and the energy in meV/atom above the last step's:
31.557 +0.47 0.849 +5.33
31.557 +0.47 0.849 +5.33
32.192 -0.10 0.841 +5.36
31.786 +0.02 0.232 +0.72
31.677 +0.30 0.080 +0.24
31.907 +0.01 0.059 +0.04
31.893 +0.07 0.030 0.00
Relaxed:
P4bm; a 7.590, b 7.590, c 33.214, α 90.0, β 90.0, γ 90.0
Cs 2b 0.500 0.000 0.576
Cs 2b 0.000 0.500 0.091
Cs 2b 0.000 0.500 0.246
Cs 2b 0.500 0.000 0.758
Cs 2b 0.500 0.000 0.908
Cs 2b 0.000 0.500 0.427
Sr 2a 0.500 0.500 0.336
Ca 2a 0.500 0.500 0.168
Eu 2a 0.000 0.000 0.001
Hg 2a 0.000 0.000 0.833
Hg 2a 0.500 0.500 0.502
Pb 2a 0.000 0.000 0.667
Cl 4c 0.170 0.330 0.668
Cl 4c 0.821 0.321 0.003
Cl 4c 0.253 0.753 0.166
Cl 4c 0.750 0.750 0.501
Cl 2a 0.000 0.000 0.581
Cl 2a 0.500 0.500 0.085
Cl 4c 0.672 0.828 0.334
Cl 4c 0.750 0.250 0.836
Cl 2a 0.500 0.500 0.248
Cl 2a 0.000 0.000 0.753
Cl 2a 0.000 0.000 0.919
Cl 2a 0.500 0.500 0.421
Cs has 10 Cl at 3.45–3.81 Å; Sr has 6 Cl at 2.81–2.91 Å; Ca has 6 Cl at 2.67–2.74 Å; Eu has 6 Cl at 2.72–2.82 Å; Hg has 6 Cl at 2.63–2.83 Å; Pb has 6 Cl at 2.82–2.86 Å.
By those neighbours, the Cs polyhedra share corners, edges and faces with one another and form a three-dimensional network; the Sr polyhedra share corners with one another and form sheets; the Ca polyhedra share corners with one another and form sheets; the Eu polyhedra share corners with one another and form sheets; the Hg polyhedra share corners with one another and form sheets; the Pb polyhedra share corners with one another and form sheets. All the bonds between cations and anions together form a three-dimensional network.

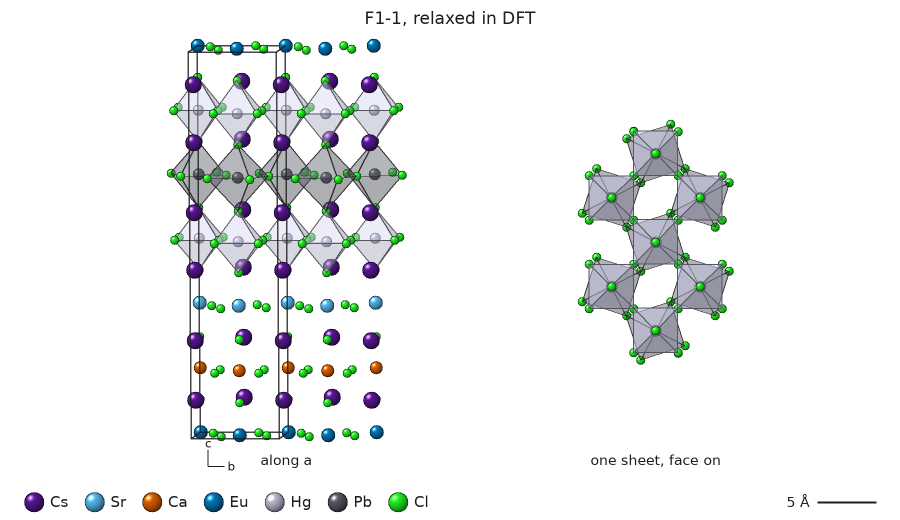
F1-1, relaxed in DFT, seen along a (left) and as one sheet, face on (right), with its conventional cell outlined. Polyhedra are drawn round Hg and Pb, and the bonds of Cs, Sr, Ca and Eu are left out.

Volume 31.89 Å³/atom. Energy 0.0 meV/atom above DFT's lowest, where the learned potential had 0.0 above its own lowest of these.
On the final k-mesh, 5×5×1, the largest force is 0.096 eV/Å.
It is a metal, with 0.216 states per eV and atom at the Fermi level (0.203 up and 0.013 down), whose weight in the atoms' spheres is 92% Eu f and 4% Hg s.
The net moment's size is 13.44 μB for the 60 atoms, with Eu 6.28 in the atoms' spheres.
The relaxation and the bands in r²SCAN+rVV10 took 2962 s on 60 CPU cores (AMD EPYC), not counting earlier runs of it.
The density of states per eV and atom, smeared by 0.1 eV, against the energy in eV from the Fermi level. An orbital's share counts only what lies in the atoms' spheres. Energies with no states are left out. Columns: total, Cl p, Ca d, Sr d, Cs p, Cs d, Eu f, Hg d, Pb p, up, down.
-8.0: 0.26 0.01 0.00 0.00 0.14 0.00 0.00 0.04 0.00 0.13 0.13
-7.8: 0.28 0.02 0.00 0.00 0.01 0.00 0.00 0.17 0.00 0.14 0.14
-7.6: 0.25 0.02 0.00 0.00 0.00 0.00 0.00 0.16 0.00 0.12 0.12
-7.4: 0.27 0.02 0.00 0.00 0.00 0.00 0.00 0.18 0.00 0.13 0.13
-7.2: 0.64 0.02 0.00 0.00 0.01 0.00 0.00 0.50 0.00 0.32 0.32
-7.0: 1.45 0.02 0.00 0.00 0.02 0.00 0.00 1.20 0.00 0.73 0.73
-6.8: 0.42 0.01 0.00 0.00 0.00 0.00 0.00 0.33 0.00 0.21 0.21
-6.6: 0.09 0.01 0.00 0.00 0.00 0.00 0.00 0.02 0.00 0.05 0.04
-6.4: 0.09 0.02 0.00 0.00 0.00 0.00 0.00 0.01 0.00 0.05 0.05
-6.2: 0.07 0.01 0.00 0.00 0.00 0.00 0.00 0.00 0.00 0.04 0.04
-6.0: 0.05 0.01 0.00 0.00 0.00 0.00 0.00 0.00 0.00 0.03 0.02
-5.8: 0.11 0.02 0.00 0.00 0.00 0.00 0.00 0.01 0.00 0.06 0.05
-5.6: 0.11 0.03 0.00 0.00 0.00 0.00 0.00 0.01 0.00 0.06 0.05
-5.4: 0.19 0.05 0.00 0.00 0.00 0.00 0.00 0.01 0.00 0.11 0.08
-5.2: 0.29 0.09 0.00 0.00 0.00 0.00 0.00 0.01 0.00 0.16 0.13
-5.0: 0.23 0.07 0.00 0.00 0.00 0.00 0.00 0.00 0.00 0.10 0.12
-4.8: 0.57 0.19 0.00 0.00 0.01 0.00 0.00 0.00 0.00 0.30 0.27
-4.6: 1.22 0.41 0.01 0.00 0.01 0.00 0.00 0.00 0.01 0.61 0.60
-4.4: 0.97 0.33 0.01 0.00 0.01 0.00 0.00 0.01 0.01 0.49 0.48
-4.2: 1.11 0.38 0.00 0.01 0.02 0.00 0.00 0.01 0.00 0.54 0.58
-4.0: 1.08 0.38 0.00 0.01 0.01 0.00 0.00 0.01 0.00 0.53 0.55
-3.8: 1.40 0.50 0.00 0.01 0.02 0.00 0.00 0.02 0.00 0.70 0.70
-3.6: 1.98 0.73 0.00 0.01 0.03 0.00 0.00 0.04 0.00 0.99 0.99
-3.4: 2.06 0.78 0.00 0.00 0.04 0.00 0.00 0.04 0.00 1.02 1.04
-3.2: 1.85 0.71 0.00 0.00 0.03 0.01 0.00 0.03 0.00 0.93 0.92
-3.0: 1.71 0.68 0.00 0.00 0.02 0.00 0.00 0.02 0.00 0.85 0.86
-2.8: 1.26 0.51 0.00 0.00 0.01 0.00 0.00 0.02 0.00 0.63 0.63
-2.6: 0.70 0.28 0.00 0.00 0.00 0.00 0.00 0.03 0.00 0.35 0.35
-2.4: 0.34 0.13 0.00 0.00 0.00 0.00 0.00 0.04 0.00 0.17 0.17
-2.2: 0.11 0.04 0.00 0.00 0.00 0.00 0.00 0.01 0.00 0.06 0.06
-2.0: 0.10 0.03 0.00 0.00 0.00 0.00 0.00 0.01 0.00 0.05 0.05
-1.8: 0.09 0.03 0.00 0.00 0.00 0.00 0.00 0.01 0.00 0.05 0.05
-1.6: 0.09 0.03 0.00 0.00 0.00 0.00 0.00 0.01 0.00 0.05 0.05
-1.4: 0.04 0.02 0.00 0.00 0.00 0.00 0.00 0.00 0.00 0.02 0.02
-1.2: 0.03 0.01 0.00 0.00 0.00 0.00 0.00 0.00 0.00 0.01 0.01
-1.0: 0.03 0.01 0.00 0.00 0.00 0.00 0.00 0.00 0.00 0.01 0.01
-0.8: 0.05 0.00 0.00 0.00 0.00 0.00 0.04 0.00 0.00 0.05 0.00
-0.6: 0.27 0.00 0.00 0.00 0.00 0.00 0.25 0.00 0.00 0.27 0.00
-0.4: 0.23 0.00 0.00 0.00 0.00 0.00 0.21 0.00 0.00 0.23 0.01
-0.2: 0.47 0.00 0.00 0.00 0.00 0.00 0.43 0.00 0.00 0.46 0.01
0.0: 0.20 0.01 0.00 0.00 0.00 0.00 0.16 0.00 0.00 0.18 0.01
0.2: 0.04 0.01 0.00 0.00 0.00 0.00 0.01 0.00 0.00 0.03 0.01
0.4: 0.05 0.01 0.00 0.00 0.00 0.00 0.00 0.00 0.00 0.02 0.02
0.6: 0.04 0.01 0.00 0.00 0.00 0.00 0.00 0.00 0.00 0.02 0.02
0.8: 0.05 0.01 0.00 0.00 0.00 0.00 0.00 0.00 0.00 0.02 0.03
1.0: 0.04 0.01 0.00 0.00 0.00 0.00 0.00 0.00 0.00 0.02 0.02
1.2: 0.04 0.01 0.00 0.00 0.00 0.00 0.00 0.00 0.00 0.02 0.02
1.4: 0.05 0.01 0.00 0.00 0.00 0.00 0.00 0.00 0.00 0.03 0.03
1.6: 0.09 0.02 0.00 0.00 0.00 0.00 0.00 0.00 0.00 0.04 0.05
1.8: 0.06 0.01 0.00 0.00 0.00 0.00 0.00 0.00 0.00 0.03 0.03
2.0: 0.05 0.01 0.00 0.00 0.00 0.00 0.00 0.00 0.00 0.02 0.02
2.2: 0.03 0.01 0.00 0.00 0.00 0.00 0.00 0.00 0.00 0.02 0.02
2.4: 0.02 0.00 0.00 0.00 0.00 0.00 0.00 0.00 0.00 0.01 0.01
2.6: 0.04 0.01 0.00 0.00 0.00 0.00 0.00 0.00 0.00 0.02 0.02
2.8: 0.09 0.00 0.00 0.00 0.00 0.00 0.00 0.00 0.01 0.06 0.02
3.0: 0.17 0.01 0.01 0.00 0.00 0.00 0.00 0.00 0.02 0.13 0.04
3.2: 0.24 0.01 0.02 0.00 0.00 0.00 0.00 0.00 0.03 0.15 0.09
3.4: 0.28 0.01 0.04 0.00 0.00 0.00 0.00 0.00 0.01 0.16 0.11
3.6: 0.43 0.02 0.06 0.00 0.00 0.01 0.00 0.00 0.04 0.24 0.18
3.8: 0.56 0.03 0.08 0.00 0.00 0.01 0.00 0.00 0.05 0.28 0.28
4.0: 0.52 0.02 0.07 0.01 0.00 0.02 0.00 0.00 0.03 0.21 0.31
4.2: 0.49 0.02 0.08 0.01 0.00 0.03 0.00 0.00 0.01 0.20 0.29
4.4: 0.60 0.02 0.05 0.02 0.00 0.04 0.00 0.00 0.02 0.29 0.31
4.6: 0.81 0.03 0.07 0.06 0.01 0.07 0.00 0.00 0.01 0.39 0.42
4.8: 0.97 0.03 0.10 0.09 0.01 0.08 0.01 0.00 0.01 0.49 0.49
5.0: 1.07 0.04 0.08 0.06 0.01 0.10 0.02 0.00 0.02 0.55 0.52
5.2: 1.04 0.04 0.08 0.04 0.01 0.11 0.02 0.00 0.02 0.50 0.54
5.4: 1.02 0.04 0.06 0.04 0.01 0.12 0.04 0.00 0.02 0.48 0.54
5.6: 0.97 0.04 0.03 0.03 0.01 0.12 0.07 0.00 0.01 0.45 0.53

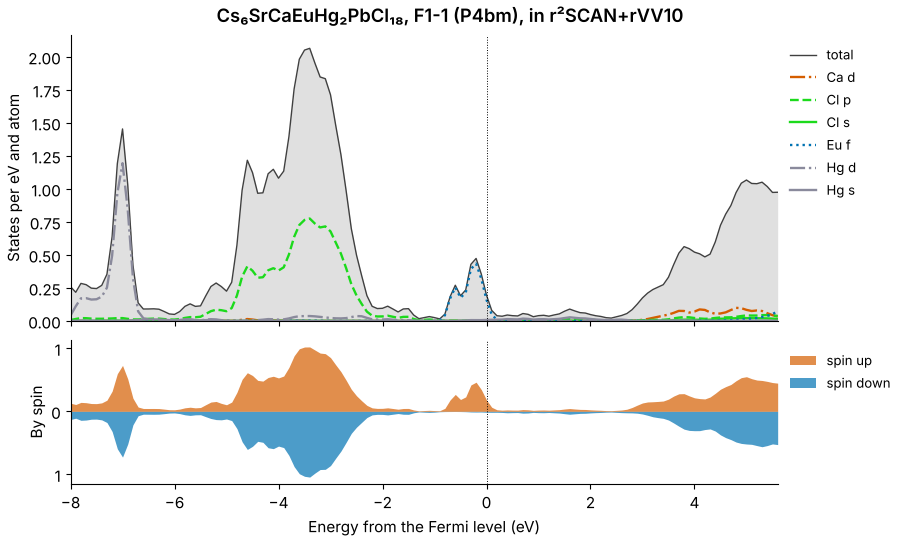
Density of states of F1-1, smeared by 0.1 eV. It is a metal. No bands along a path were calculated for this cell of 60 atoms.

F1-1535, an ordering of polymorph F1, has 60 atoms in the cell that was calculated.
Its relaxation, from the learned potential's structure, with the volume in Å³/atom, the pressure in GPa, the largest force in eV/Å and the energy in meV/atom above the last step's:
32.065 +0.43 0.683 +4.84
32.711 -0.06 0.656 +5.39
32.145 +0.24 0.323 +0.12
32.223 +0.14 0.395 -1.13
32.223 +0.08 0.306 -1.14
32.872 -0.37 0.394 +0.05
31.852 +0.36 0.198 -1.33
32.208 +0.05 0.326 -1.42
32.208 +0.04 0.117 -1.38
32.857 -0.50 0.147 0.00
The relaxation didn't finish. Its last structure:
P1; a 7.621, b 7.621, c 33.273, α 90.0, β 90.0, γ 90.0
Cs 0.502 0.001 0.399
Cs 0.002 0.498 0.924
Cs 0.001 0.498 0.745
Cs 0.497 0.001 0.250
Cs 0.498 0.000 0.090
Cs 0.000 0.497 0.584
Cs 0.001 0.501 0.399
Cs 0.502 0.000 0.925
Cs 0.501 0.998 0.746
Cs 0.998 0.502 0.250
Cs 0.999 0.499 0.090
Cs 0.500 0.998 0.584
Sr 0.000 0.999 0.834
Sr 0.502 0.500 0.494
Ca 0.000 0.999 0.664
Ca 0.999 0.000 0.165
Eu 0.500 0.500 0.664
Eu 0.002 0.998 0.495
Hg 0.001 0.999 0.003
Hg 0.499 0.500 0.170
Hg 0.998 0.001 0.327
Hg 0.498 0.501 0.328
Pb 0.500 0.499 0.836
Pb 0.501 0.499 0.007
Cl 0.247 0.753 0.329
Cl 0.791 0.726 0.002
Cl 0.328 0.170 0.832
Cl 0.827 0.317 0.498
Cl 0.003 0.995 0.413
Cl 0.500 0.496 0.920
Cl 0.726 0.217 0.664
Cl 0.749 0.751 0.328
Cl 0.746 0.752 0.166
Cl 0.829 0.327 0.832
Cl 0.500 0.498 0.747
Cl 0.998 0.000 0.245
Cl 0.273 0.789 0.002
Cl 0.218 0.272 0.664
Cl 0.319 0.175 0.499
Cl 0.247 0.747 0.166
Cl 0.000 0.997 0.084
Cl 0.505 0.499 0.581
Cl 0.749 0.248 0.328
Cl 0.211 0.272 0.004
Cl 0.672 0.828 0.833
Cl 0.177 0.680 0.499
Cl 0.502 0.501 0.410
Cl 0.001 0.003 0.920
Cl 0.274 0.781 0.664
Cl 0.247 0.251 0.328
Cl 0.253 0.249 0.166
Cl 0.171 0.671 0.832
Cl 0.000 0.999 0.746
Cl 0.497 0.503 0.247
Cl 0.728 0.208 0.004
Cl 0.783 0.724 0.664
Cl 0.681 0.826 0.498
Cl 0.751 0.254 0.165
Cl 0.498 0.503 0.090
Cl 0.999 0.999 0.582
Cs has 10 or 12 Cl at 3.42–4.24 Å; Sr has 6 Cl at 2.77–2.93 Å; Ca has 6 Cl at 2.66–2.74 Å; Eu has 6 Cl at 2.72–2.89 Å; Hg has 6 Cl at 2.55–2.89 Å; Pb has 6 Cl at 2.76–2.95 Å.
By those neighbours, the Cs polyhedra share corners, edges and faces with one another and form a three-dimensional network; no two Sr share an anion; no two Ca share an anion; no two Eu share an anion; the Hg polyhedra share corners with one another and form isolated groups and sheets; the Pb polyhedra share corners with one another and form isolated groups. All the bonds between cations and anions together form a three-dimensional network.

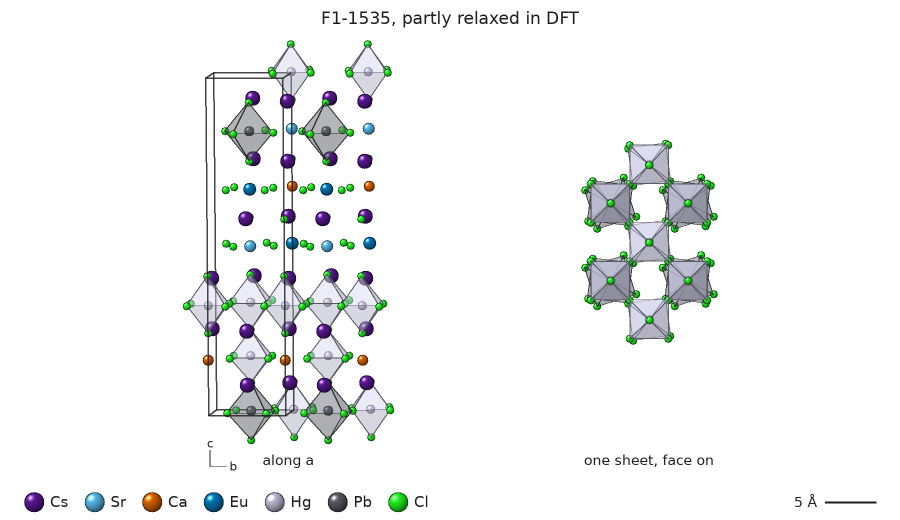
F1-1535, partly relaxed in DFT, seen along a (left) and as one sheet, face on (right), with its conventional cell outlined. Polyhedra are drawn round Hg and Pb, and the bonds of Cs, Sr, Ca and Eu are left out.

Volume 32.21 Å³/atom. Energy +7.5 meV/atom above DFT's lowest, where the learned potential had +5.2 above its own lowest of these.
On the final k-mesh, 3×3×1, the largest force is 0.119 eV/Å.
It is a metal, with 0.155 states per eV and atom at the Fermi level (0.136 up and 0.020 down), whose weight in the atoms' spheres is 83% Eu f, 10% Hg s and 5% Cl p.
The net moment's size is 13.46 μB for the 60 atoms, with Eu 6.28 to 6.35 in the atoms' spheres.
The relaxation and the bands in r²SCAN+rVV10 took 20756 s on 60 CPU cores (Intel(R) Xeon(R) Processor), not counting earlier runs of it.
The density of states per eV and atom, smeared by 0.1 eV, against the energy in eV from the Fermi level. An orbital's share counts only what lies in the atoms' spheres. Energies with no states are left out. Columns: total, Cl p, Ca d, Sr d, Cs d, Eu d, Eu f, Hg d, Pb p, up, down.
-8.0: 0.08 0.01 0.00 0.00 0.00 0.00 0.00 0.05 0.00 0.04 0.04
-7.8: 0.35 0.03 0.00 0.00 0.00 0.00 0.00 0.23 0.00 0.18 0.18
-7.6: 0.33 0.02 0.00 0.00 0.00 0.00 0.00 0.22 0.00 0.16 0.17
-7.4: 0.51 0.02 0.00 0.00 0.00 0.00 0.00 0.39 0.00 0.26 0.26
-7.2: 0.88 0.02 0.00 0.00 0.00 0.00 0.00 0.71 0.00 0.44 0.43
-7.0: 1.05 0.01 0.00 0.00 0.00 0.00 0.00 0.88 0.00 0.52 0.53
-6.8: 0.15 0.01 0.00 0.00 0.00 0.00 0.00 0.11 0.00 0.07 0.07
-6.6: 0.11 0.02 0.00 0.00 0.00 0.00 0.00 0.02 0.00 0.06 0.06
-6.4: 0.15 0.03 0.00 0.00 0.00 0.00 0.00 0.01 0.00 0.08 0.07
-6.2: 0.11 0.02 0.00 0.00 0.00 0.00 0.00 0.01 0.00 0.05 0.05
-6.0: 0.10 0.02 0.00 0.00 0.00 0.00 0.00 0.01 0.00 0.05 0.05
-5.8: 0.14 0.04 0.00 0.00 0.00 0.00 0.00 0.00 0.00 0.08 0.06
-5.6: 0.13 0.04 0.00 0.00 0.00 0.00 0.00 0.00 0.00 0.06 0.07
-5.4: 0.19 0.05 0.00 0.00 0.00 0.00 0.00 0.01 0.00 0.10 0.09
-5.2: 0.39 0.12 0.00 0.00 0.00 0.00 0.00 0.01 0.01 0.20 0.18
-5.0: 0.58 0.19 0.00 0.00 0.00 0.00 0.00 0.00 0.01 0.31 0.27
-4.8: 1.06 0.35 0.00 0.00 0.00 0.00 0.00 0.00 0.01 0.53 0.53
-4.6: 0.87 0.30 0.01 0.01 0.00 0.00 0.00 0.00 0.01 0.42 0.45
-4.4: 1.08 0.38 0.00 0.00 0.00 0.00 0.00 0.00 0.00 0.55 0.53
-4.2: 1.15 0.41 0.00 0.01 0.00 0.00 0.00 0.01 0.00 0.57 0.59
-4.0: 1.41 0.51 0.00 0.01 0.00 0.00 0.00 0.02 0.00 0.70 0.71
-3.8: 1.87 0.68 0.00 0.00 0.00 0.00 0.00 0.03 0.00 0.93 0.94
-3.6: 1.86 0.69 0.00 0.00 0.00 0.00 0.00 0.03 0.00 0.92 0.93
-3.4: 2.24 0.87 0.00 0.00 0.01 0.00 0.00 0.04 0.00 1.12 1.12
-3.2: 1.86 0.74 0.00 0.00 0.00 0.00 0.00 0.03 0.00 0.92 0.93
-3.0: 1.15 0.46 0.00 0.00 0.00 0.00 0.00 0.03 0.00 0.57 0.58
-2.8: 0.62 0.25 0.00 0.00 0.00 0.00 0.00 0.03 0.00 0.31 0.31
-2.6: 0.38 0.15 0.00 0.00 0.00 0.00 0.00 0.03 0.00 0.19 0.19
-2.4: 0.30 0.11 0.00 0.00 0.00 0.00 0.00 0.03 0.00 0.15 0.15
-2.2: 0.11 0.04 0.00 0.00 0.00 0.00 0.00 0.01 0.00 0.05 0.05
-2.0: 0.05 0.02 0.00 0.00 0.00 0.00 0.00 0.00 0.00 0.03 0.03
-1.8: 0.07 0.02 0.00 0.00 0.00 0.00 0.00 0.01 0.00 0.03 0.03
-1.6: 0.02 0.01 0.00 0.00 0.00 0.00 0.00 0.00 0.00 0.01 0.01
-0.8: 0.04 0.00 0.00 0.00 0.00 0.00 0.03 0.00 0.00 0.03 0.00
-0.6: 0.31 0.00 0.00 0.00 0.00 0.00 0.28 0.00 0.00 0.30 0.01
-0.4: 0.46 0.00 0.00 0.00 0.00 0.00 0.44 0.00 0.00 0.46 0.00
-0.2: 0.25 0.00 0.00 0.00 0.00 0.00 0.23 0.00 0.00 0.25 0.00
0.0: 0.18 0.01 0.00 0.00 0.00 0.00 0.12 0.00 0.00 0.15 0.03
0.2: 0.02 0.00 0.00 0.00 0.00 0.00 0.01 0.00 0.00 0.02 0.00
0.6: 0.06 0.01 0.00 0.00 0.00 0.00 0.00 0.00 0.00 0.03 0.03
0.8: 0.08 0.01 0.00 0.00 0.00 0.00 0.00 0.00 0.01 0.04 0.04
1.0: 0.04 0.01 0.00 0.00 0.00 0.00 0.00 0.00 0.00 0.02 0.02
1.2: 0.12 0.02 0.00 0.00 0.00 0.00 0.00 0.00 0.00 0.06 0.06
1.4: 0.08 0.01 0.00 0.00 0.00 0.00 0.00 0.00 0.00 0.04 0.04
1.6: 0.01 0.00 0.00 0.00 0.00 0.00 0.00 0.00 0.00 0.01 0.01
1.8: 0.12 0.02 0.00 0.00 0.00 0.00 0.00 0.00 0.00 0.06 0.06
2.0: 0.03 0.01 0.00 0.00 0.00 0.00 0.00 0.00 0.00 0.01 0.02
2.4: 0.02 0.00 0.00 0.00 0.00 0.00 0.00 0.00 0.00 0.02 0.01
2.6: 0.15 0.01 0.00 0.00 0.00 0.01 0.00 0.00 0.04 0.09 0.06
2.8: 0.21 0.01 0.01 0.00 0.00 0.03 0.00 0.00 0.03 0.16 0.05
3.0: 0.28 0.02 0.01 0.01 0.00 0.02 0.00 0.00 0.05 0.15 0.13
3.2: 0.30 0.01 0.02 0.01 0.00 0.03 0.00 0.00 0.04 0.16 0.14
3.4: 0.41 0.02 0.03 0.01 0.01 0.05 0.00 0.00 0.04 0.24 0.17
3.6: 0.25 0.01 0.02 0.00 0.01 0.02 0.00 0.00 0.01 0.12 0.13
3.8: 0.45 0.02 0.06 0.01 0.02 0.02 0.00 0.00 0.03 0.23 0.22
4.0: 0.63 0.03 0.04 0.02 0.03 0.03 0.00 0.00 0.04 0.26 0.37
4.2: 0.59 0.02 0.04 0.04 0.04 0.03 0.00 0.00 0.01 0.27 0.32
4.4: 0.97 0.03 0.13 0.07 0.07 0.02 0.00 0.00 0.00 0.49 0.49
4.6: 1.09 0.04 0.14 0.08 0.08 0.02 0.01 0.00 0.01 0.55 0.54
4.8: 0.89 0.03 0.06 0.05 0.09 0.02 0.01 0.00 0.01 0.45 0.44
5.0: 0.92 0.03 0.05 0.03 0.11 0.02 0.01 0.00 0.00 0.44 0.48
5.2: 0.92 0.03 0.06 0.02 0.11 0.02 0.02 0.00 0.01 0.41 0.51

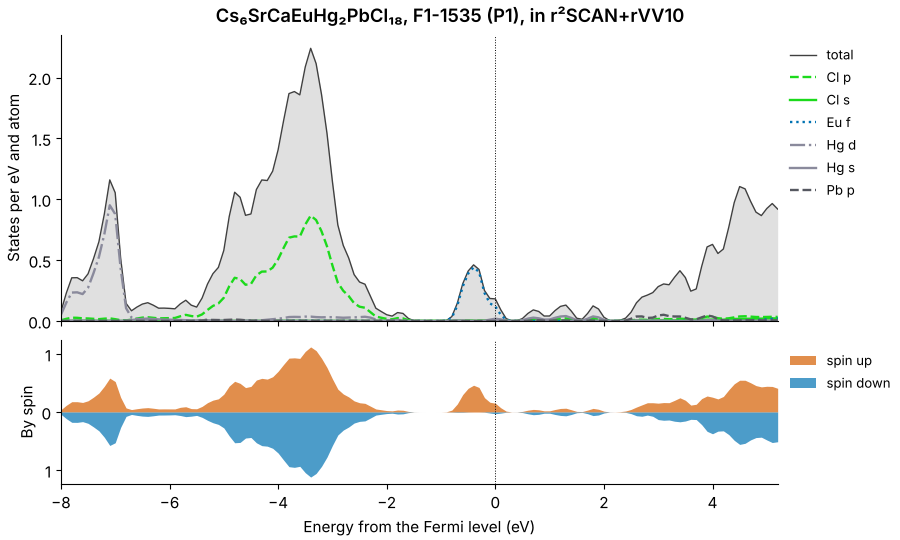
Density of states of F1-1535, smeared by 0.1 eV. It is a metal. No bands along a path were calculated for this cell of 60 atoms.

F1-2747, an ordering of polymorph F1, has 60 atoms in the cell that was calculated.
The relaxation didn't finish. Its last structure:
P1; a 7.613, b 7.614, c 33.523, α 90.1, β 90.0, γ 90.0
Cs 0.501 0.006 0.415
Cs 0.999 0.496 0.929
Cs 0.000 0.499 0.747
Cs 0.498 0.002 0.245
Cs 0.499 0.997 0.075
Cs 0.001 0.501 0.582
Cs 0.001 0.505 0.416
Cs 0.497 0.995 0.929
Cs 0.499 0.998 0.747
Cs 0.001 0.503 0.245
Cs 0.999 0.498 0.075
Cs 0.499 0.001 0.582
Sr 0.501 0.498 0.836
Sr 0.999 0.000 0.162
Ca 0.499 0.499 0.165
Ca 0.500 0.505 0.330
Eu 0.000 0.997 0.836
Eu 0.000 0.005 0.328
Hg 0.500 0.500 0.665
Hg 0.998 0.995 0.000
Hg 0.500 0.494 0.003
Hg 0.501 0.502 0.500
Pb 0.999 0.000 0.667
Pb 0.000 0.002 0.497
Cl 0.204 0.705 0.329
Cl 0.737 0.736 0.001
Cl 0.316 0.170 0.837
Cl 0.789 0.308 0.496
Cl 0.001 0.006 0.411
Cl 0.501 0.494 0.920
Cl 0.692 0.209 0.666
Cl 0.699 0.801 0.329
Cl 0.797 0.688 0.164
Cl 0.829 0.316 0.836
Cl 0.498 0.500 0.749
Cl 0.999 0.003 0.247
Cl 0.239 0.756 0.000
Cl 0.209 0.307 0.666
Cl 0.305 0.214 0.496
Cl 0.310 0.797 0.164
Cl 0.998 0.996 0.080
Cl 0.501 0.501 0.582
Cl 0.797 0.306 0.329
Cl 0.259 0.257 0.001
Cl 0.682 0.827 0.836
Cl 0.213 0.697 0.497
Cl 0.500 0.504 0.411
Cl 0.993 0.995 0.918
Cl 0.306 0.790 0.665
Cl 0.301 0.208 0.329
Cl 0.201 0.310 0.164
Cl 0.173 0.681 0.837
Cl 0.001 0.996 0.753
Cl 0.500 0.502 0.248
Cl 0.760 0.237 0.000
Cl 0.790 0.693 0.666
Cl 0.694 0.791 0.496
Cl 0.687 0.201 0.164
Cl 0.498 0.498 0.084
Cl 0.997 0.002 0.582
Cs has 8 to 10 Cl at 3.42–4.26 Å (uncounted ones from 4.19); Sr has 6 Cl at 2.76–2.90 Å; Ca has 6 Cl at 2.68–2.79 Å; Eu has 6 Cl at 2.72–2.77 Å; Hg has 6 Cl at 2.58–2.97 Å; Pb has 6 Cl at 2.83–2.90 Å.
By those neighbours, the Cs polyhedra share corners, edges and faces with one another and form a three-dimensional network; no two Sr share an anion; the Ca polyhedra share corners with one another and form isolated groups; no two Eu share an anion; the Hg polyhedra share corners with one another and form isolated groups and sheets; the Pb polyhedra share corners with one another and form isolated groups. All the bonds between cations and anions together form a three-dimensional network.
Volume 32.38 Å³/atom. Energy +8.4 meV/atom above DFT's lowest, where the learned potential had +4.9 above its own lowest of these.
On the final k-mesh, 3×3×1, the largest force is 0.211 eV/Å.
It is a metal, with 0.183 states per eV and atom at the Fermi level (0.144 up and 0.039 down), whose weight in the atoms' spheres is 69% Eu f, 16% Hg s and 8% Cl p.
The net moment's size is 13.42 μB for the 60 atoms, with Eu 6.24 to 6.30 in the atoms' spheres.
The relaxation and the bands in r²SCAN+rVV10 took 22472 s on 60 CPU cores (AMD EPYC), not counting earlier runs of it.

F1-441, an ordering of polymorph F1, has 60 atoms in the cell that was calculated.
Its relaxation, from the learned potential's structure, with the volume in Å³/atom, the pressure in GPa, the largest force in eV/Å and the energy in meV/atom above the last step's:
32.065 +0.43 0.801 +8.07
32.711 -0.04 0.777 +8.86
32.093 +0.23 0.269 +1.65
32.183 +0.10 0.392 +1.25
32.183 +0.11 0.323 +1.26
31.544 +0.62 0.355 +1.89
32.183 +0.12 0.341 +1.25
31.544 +0.63 0.322 +1.91
32.210 +0.01 0.107 0.00
The relaxation didn't finish. Its last structure:
P1; a 7.624, b 7.626, c 33.238, α 90.0, β 89.9, γ 90.0
Cs 0.001 0.500 0.586
Cs 0.499 0.004 0.087
Cs 0.502 0.002 0.253
Cs 0.999 0.498 0.735
Cs 0.999 0.492 0.910
Cs 0.503 0.000 0.435
Cs 0.502 0.001 0.586
Cs 0.002 0.503 0.087
Cs 0.000 0.502 0.253
Cs 0.500 0.000 0.736
Cs 0.494 0.992 0.910
Cs 0.005 0.501 0.435
Sr 0.501 0.503 0.170
Sr 0.502 0.501 0.342
Ca 0.001 0.002 0.171
Ca 0.498 0.496 0.826
Eu 0.002 0.001 0.340
Eu 0.997 0.995 0.828
Hg 0.503 0.498 0.507
Hg 0.003 0.998 0.506
Hg 0.000 0.999 0.663
Hg 0.499 0.500 0.664
Pb 0.998 0.000 0.000
Pb 0.499 0.500 0.996
Cl 0.744 0.256 0.665
Cl 0.672 0.826 0.999
Cl 0.198 0.292 0.170
Cl 0.253 0.751 0.507
Cl 0.998 0.002 0.585
Cl 0.497 0.503 0.084
Cl 0.176 0.683 0.339
Cl 0.756 0.757 0.664
Cl 0.697 0.791 0.827
Cl 0.291 0.806 0.171
Cl 0.504 0.501 0.255
Cl 0.005 0.994 0.746
Cl 0.824 0.325 0.000
Cl 0.319 0.176 0.340
Cl 0.251 0.249 0.506
Cl 0.792 0.296 0.827
Cl 0.992 0.998 0.912
Cl 0.501 0.502 0.426
Cl 0.257 0.742 0.664
Cl 0.322 0.175 0.998
Cl 0.804 0.713 0.170
Cl 0.754 0.248 0.505
Cl 0.502 0.500 0.585
Cl 0.003 0.001 0.088
Cl 0.829 0.320 0.340
Cl 0.244 0.242 0.664
Cl 0.295 0.204 0.829
Cl 0.711 0.199 0.170
Cl 0.999 0.003 0.254
Cl 0.494 0.499 0.746
Cl 0.173 0.675 0.998
Cl 0.684 0.827 0.339
Cl 0.754 0.750 0.506
Cl 0.205 0.697 0.829
Cl 0.503 0.496 0.909
Cl 0.007 0.998 0.423
Cs has 8 to 12 Cl at 3.46–4.14 Å (uncounted ones from 4.21); Sr has 6 Cl at 2.79–2.88 Å; Ca has 6 Cl at 2.66–2.77 Å; Eu has 6 Cl at 2.73–2.84 Å; Hg has 6 Cl at 2.60–2.77 Å; Pb has 6 Cl at 2.81–2.92 Å.
By those neighbours, the Cs polyhedra share corners, edges and faces with one another and form a three-dimensional network; the Sr polyhedra share corners with one another and form isolated groups; no two Ca share an anion; no two Eu share an anion; the Hg polyhedra share corners with one another and form sheets; the Pb polyhedra share corners with one another and form sheets. All the bonds between cations and anions together form a three-dimensional network.

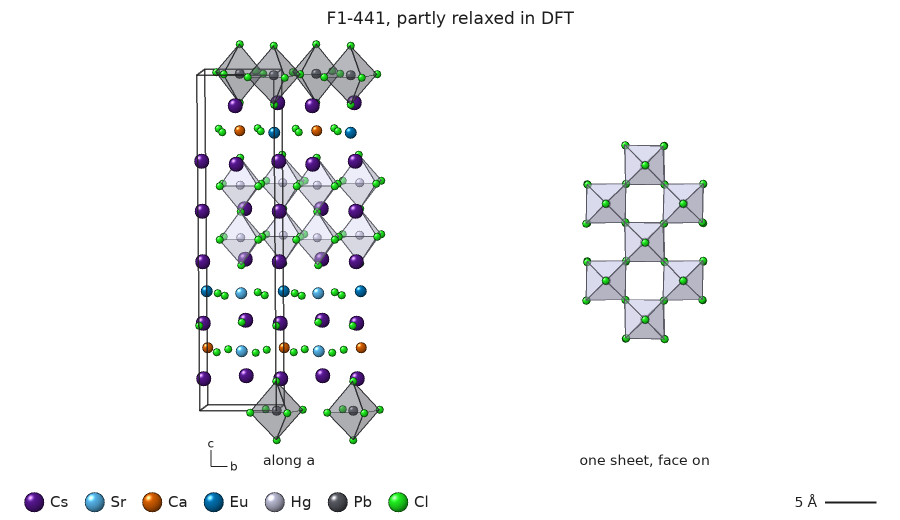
F1-441, partly relaxed in DFT, seen along a (left) and as one sheet, face on (right), with its conventional cell outlined. Polyhedra are drawn round Hg and Pb, and the bonds of Cs, Sr, Ca and Eu are left out.

Volume 32.21 Å³/atom. Energy +1.0 meV/atom above DFT's lowest, where the learned potential had +2.9 above its own lowest of these.
On the final k-mesh, 3×3×1, the largest force is 0.117 eV/Å.
It is a metal, with 0.134 states per eV and atom at the Fermi level (0.115 up and 0.019 down), whose weight in the atoms' spheres is 80% Eu f, 12% Hg s and 5% Cl p.
The net moment's size is 13.32 μB for the 60 atoms, with Eu 6.23 to 6.25 in the atoms' spheres.
The relaxation and the bands in r²SCAN+rVV10 took 5920 s on 60 CPU cores (Intel(R) Xeon(R) Processor), not counting earlier runs of it.
The density of states per eV and atom, smeared by 0.1 eV, against the energy in eV from the Fermi level. An orbital's share counts only what lies in the atoms' spheres. Energies with no states are left out. Columns: total, Cl p, Ca d, Sr d, Cs p, Cs d, Eu d, Eu f, Hg d, Pb p, up, down.
-8.0: 0.25 0.00 0.00 0.00 0.20 0.00 0.00 0.00 0.00 0.00 0.12 0.12
-7.8: 0.11 0.01 0.00 0.00 0.00 0.00 0.00 0.00 0.07 0.00 0.06 0.06
-7.6: 0.42 0.03 0.00 0.00 0.00 0.00 0.00 0.00 0.27 0.00 0.21 0.21
-7.4: 0.29 0.02 0.00 0.00 0.00 0.00 0.00 0.00 0.18 0.00 0.15 0.15
-7.2: 0.11 0.01 0.00 0.00 0.00 0.00 0.00 0.00 0.07 0.00 0.06 0.06
-7.0: 0.82 0.02 0.00 0.00 0.01 0.00 0.00 0.00 0.65 0.00 0.41 0.41
-6.8: 1.47 0.03 0.00 0.00 0.02 0.00 0.00 0.00 1.20 0.00 0.73 0.73
-6.6: 0.18 0.01 0.00 0.00 0.00 0.00 0.00 0.00 0.13 0.00 0.09 0.09
-6.4: 0.03 0.00 0.00 0.00 0.00 0.00 0.00 0.00 0.02 0.00 0.01 0.01
-6.2: 0.08 0.01 0.00 0.00 0.00 0.00 0.00 0.00 0.01 0.00 0.04 0.04
-6.0: 0.08 0.02 0.00 0.00 0.00 0.00 0.00 0.00 0.01 0.00 0.04 0.04
-5.8: 0.11 0.02 0.00 0.00 0.00 0.00 0.00 0.00 0.01 0.00 0.06 0.05
-5.6: 0.07 0.02 0.00 0.00 0.00 0.00 0.00 0.00 0.00 0.00 0.03 0.03
-5.4: 0.17 0.04 0.00 0.00 0.00 0.00 0.00 0.00 0.01 0.01 0.09 0.08
-5.2: 0.34 0.10 0.00 0.00 0.00 0.00 0.00 0.00 0.02 0.01 0.18 0.16
-5.0: 0.42 0.13 0.00 0.00 0.00 0.00 0.00 0.00 0.01 0.01 0.21 0.21
-4.8: 0.50 0.16 0.00 0.00 0.00 0.00 0.00 0.00 0.00 0.01 0.26 0.24
-4.6: 0.74 0.25 0.00 0.01 0.01 0.00 0.00 0.00 0.00 0.00 0.37 0.36
-4.4: 1.26 0.43 0.01 0.01 0.01 0.00 0.01 0.00 0.00 0.00 0.64 0.62
-4.2: 1.36 0.47 0.01 0.01 0.02 0.00 0.00 0.00 0.01 0.00 0.69 0.68
-4.0: 1.31 0.46 0.00 0.01 0.02 0.00 0.00 0.00 0.01 0.00 0.64 0.67
-3.8: 1.52 0.55 0.00 0.00 0.02 0.00 0.00 0.00 0.02 0.00 0.76 0.77
-3.6: 1.94 0.73 0.00 0.00 0.02 0.00 0.00 0.00 0.02 0.00 0.97 0.97
-3.4: 2.19 0.84 0.00 0.00 0.03 0.00 0.00 0.00 0.04 0.00 1.09 1.10
-3.2: 2.28 0.88 0.00 0.00 0.03 0.00 0.00 0.00 0.05 0.00 1.14 1.14
-3.0: 1.21 0.48 0.00 0.00 0.01 0.00 0.00 0.00 0.03 0.00 0.60 0.61
-2.8: 0.99 0.40 0.00 0.00 0.01 0.00 0.00 0.00 0.02 0.00 0.49 0.50
-2.6: 0.67 0.27 0.00 0.00 0.00 0.00 0.00 0.00 0.02 0.00 0.33 0.33
-2.4: 0.10 0.04 0.00 0.00 0.00 0.00 0.00 0.00 0.00 0.00 0.05 0.05
-2.2: 0.19 0.07 0.00 0.00 0.00 0.00 0.00 0.00 0.02 0.00 0.10 0.10
-2.0: 0.23 0.08 0.00 0.00 0.00 0.00 0.00 0.00 0.04 0.00 0.12 0.12
-1.8: 0.08 0.03 0.00 0.00 0.00 0.00 0.00 0.00 0.02 0.00 0.04 0.04
-1.6: 0.04 0.01 0.00 0.00 0.00 0.00 0.00 0.00 0.01 0.00 0.02 0.02
-1.4: 0.03 0.01 0.00 0.00 0.00 0.00 0.00 0.00 0.00 0.00 0.01 0.01
-0.8: 0.15 0.00 0.00 0.00 0.00 0.00 0.00 0.13 0.00 0.00 0.14 0.01
-0.6: 0.37 0.00 0.00 0.00 0.00 0.00 0.00 0.35 0.00 0.00 0.37 0.00
-0.4: 0.41 0.00 0.00 0.00 0.00 0.00 0.00 0.39 0.00 0.00 0.41 0.00
-0.2: 0.14 0.00 0.00 0.00 0.00 0.00 0.00 0.12 0.00 0.00 0.13 0.00
0.0: 0.17 0.01 0.00 0.00 0.00 0.00 0.00 0.11 0.00 0.00 0.14 0.03
0.2: 0.02 0.00 0.00 0.00 0.00 0.00 0.00 0.01 0.00 0.00 0.02 0.01
0.6: 0.01 0.00 0.00 0.00 0.00 0.00 0.00 0.00 0.00 0.00 0.01 0.01
0.8: 0.07 0.01 0.00 0.00 0.00 0.00 0.00 0.00 0.00 0.00 0.03 0.03
1.0: 0.04 0.01 0.00 0.00 0.00 0.00 0.00 0.00 0.00 0.00 0.02 0.02
1.2: 0.05 0.01 0.00 0.00 0.00 0.00 0.00 0.00 0.00 0.00 0.02 0.02
1.6: 0.08 0.01 0.00 0.00 0.00 0.00 0.00 0.00 0.00 0.00 0.04 0.04
1.8: 0.14 0.03 0.00 0.00 0.00 0.00 0.00 0.00 0.00 0.00 0.07 0.07
2.0: 0.04 0.00 0.00 0.00 0.00 0.00 0.00 0.00 0.00 0.01 0.02 0.02
2.2: 0.08 0.01 0.00 0.00 0.00 0.00 0.00 0.00 0.00 0.02 0.04 0.04
2.4: 0.16 0.02 0.00 0.00 0.00 0.00 0.00 0.00 0.00 0.02 0.08 0.08
2.6: 0.16 0.01 0.00 0.00 0.00 0.00 0.00 0.00 0.00 0.04 0.08 0.08
2.8: 0.19 0.01 0.00 0.00 0.00 0.00 0.00 0.00 0.00 0.06 0.09 0.09
3.0: 0.20 0.02 0.00 0.00 0.00 0.00 0.00 0.00 0.00 0.05 0.10 0.10
3.2: 0.11 0.00 0.01 0.00 0.00 0.00 0.02 0.00 0.00 0.01 0.09 0.02
3.4: 0.32 0.01 0.02 0.01 0.00 0.00 0.07 0.00 0.00 0.00 0.29 0.02
3.6: 0.29 0.01 0.03 0.01 0.00 0.01 0.04 0.00 0.00 0.00 0.16 0.12
3.8: 0.44 0.01 0.07 0.02 0.00 0.01 0.02 0.00 0.00 0.01 0.15 0.29
4.0: 0.42 0.02 0.06 0.03 0.00 0.01 0.02 0.00 0.00 0.01 0.18 0.24
4.2: 0.69 0.03 0.09 0.04 0.00 0.03 0.03 0.00 0.00 0.02 0.32 0.36
4.4: 0.85 0.03 0.10 0.06 0.01 0.05 0.03 0.00 0.00 0.02 0.42 0.43
4.6: 0.75 0.03 0.07 0.06 0.01 0.06 0.02 0.01 0.00 0.01 0.37 0.38
4.8: 0.91 0.04 0.05 0.05 0.01 0.08 0.02 0.01 0.00 0.02 0.44 0.48
5.0: 0.86 0.03 0.04 0.03 0.01 0.10 0.02 0.02 0.00 0.01 0.45 0.42
5.2: 0.89 0.03 0.04 0.03 0.01 0.10 0.02 0.03 0.00 0.01 0.48 0.41

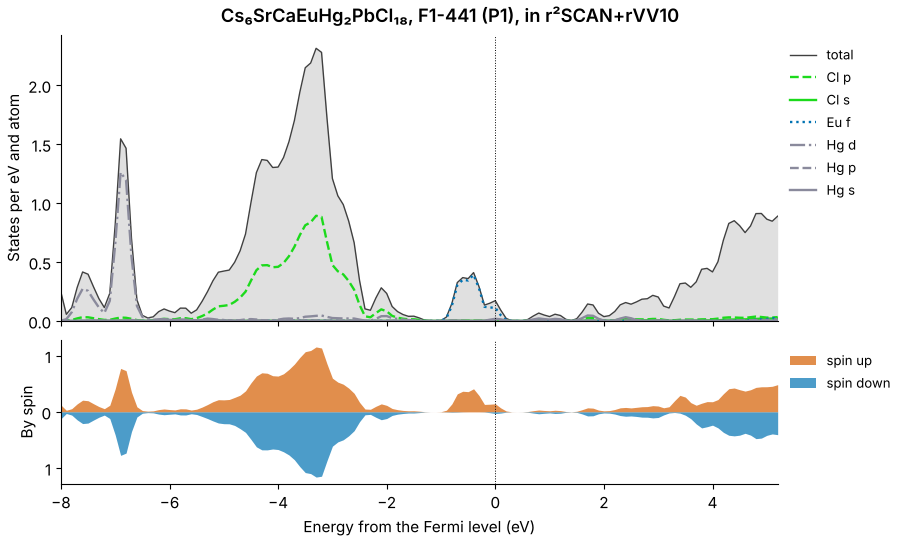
Density of states of F1-441, smeared by 0.1 eV. It is a metal. No bands along a path were calculated for this cell of 60 atoms.

F1-SQS, a special quasirandom structure of polymorph F1, has 60 atoms in the cell that was calculated.
The relaxation didn't finish. Its last structure:
P1; a 7.637, b 7.638, c 33.299, α 90.0, β 90.0, γ 90.0
Cs 0.001 0.500 0.410
Cs 0.500 0.000 0.913
Cs 0.500 0.000 0.743
Cs 0.000 0.500 0.256
Cs 0.001 0.500 0.091
Cs 0.500 0.000 0.580
Cs 0.501 0.000 0.410
Cs 0.000 0.500 0.913
Cs 0.000 0.500 0.743
Cs 0.500 0.000 0.256
Cs 0.501 0.000 0.091
Cs 0.000 0.500 0.580
Sr 0.501 0.500 0.001
Sr 0.501 0.500 0.170
Ca 0.000 0.000 0.829
Ca 0.501 0.500 0.333
Eu 0.001 0.000 0.001
Eu 0.501 0.500 0.495
Hg 0.000 0.000 0.662
Hg 0.001 0.000 0.172
Hg 0.001 0.000 0.497
Hg 0.001 0.000 0.334
Pb 0.500 0.500 0.831
Pb 0.500 0.500 0.663
Cl 0.753 0.747 0.333
Cl 0.682 0.175 0.001
Cl 0.186 0.701 0.830
Cl 0.293 0.201 0.495
Cl 0.001 0.999 0.414
Cl 0.501 0.500 0.917
Cl 0.209 0.274 0.662
Cl 0.748 0.248 0.333
Cl 0.797 0.278 0.170
Cl 0.300 0.186 0.830
Cl 0.500 0.501 0.747
Cl 0.000 0.001 0.254
Cl 0.826 0.681 0.001
Cl 0.274 0.791 0.662
Cl 0.202 0.708 0.495
Cl 0.723 0.796 0.170
Cl 0.001 0.999 0.086
Cl 0.501 0.498 0.578
Cl 0.249 0.253 0.333
Cl 0.320 0.825 0.001
Cl 0.814 0.299 0.830
Cl 0.708 0.799 0.495
Cl 0.500 0.502 0.413
Cl 0.001 0.000 0.915
Cl 0.792 0.725 0.662
Cl 0.253 0.752 0.333
Cl 0.204 0.722 0.170
Cl 0.701 0.814 0.830
Cl 0.000 0.999 0.748
Cl 0.501 0.498 0.253
Cl 0.176 0.319 0.001
Cl 0.726 0.208 0.663
Cl 0.799 0.292 0.495
Cl 0.278 0.204 0.170
Cl 0.501 0.501 0.086
Cl 0.000 0.001 0.577
Cs has 8 to 12 Cl at 3.45–4.28 Å (uncounted ones from 4.31); Sr has 6 Cl at 2.78–2.84 Å; Ca has 6 Cl at 2.65–2.85 Å; Eu has 6 Cl at 2.75–2.88 Å; Hg has 6 Cl at 2.63–2.87 Å; Pb has 6 Cl at 2.79–2.85 Å.
By those neighbours, the Cs polyhedra share corners, edges and faces with one another and form a three-dimensional network; the Sr polyhedra share corners with one another and form isolated groups; no two Ca share an anion; no two Eu share an anion; the Hg polyhedra share corners with one another and form isolated groups; the Pb polyhedra share corners with one another and form isolated groups. All the bonds between cations and anions together form a three-dimensional network.
Volume 32.37 Å³/atom. Energy +13.9 meV/atom above DFT's lowest, where the learned potential had +10.5 above its own lowest of these.
On the final k-mesh, 3×3×1, the largest force is 0.116 eV/Å.
It is a metal, with 0.219 states per eV and atom at the Fermi level (0.175 up and 0.044 down), whose weight in the atoms' spheres is 73% Eu f, 14% Hg s and 7% Cl p.
The net moment's size is 13.64 μB for the 60 atoms, with Eu 6.31 to 6.33 in the atoms' spheres.
The relaxation and the bands in r²SCAN+rVV10 took 9530 s on 60 CPU cores (Intel(R) Xeon(R) Processor), not counting earlier runs of it.

F2-1, one ordering of polymorph F2, has 60 atoms in the cell that was calculated.
Its relaxation, from the learned potential's structure, with the volume in Å³/atom, the pressure in GPa, the largest force in eV/Å and the energy in meV/atom above the last step's:
32.230 +0.43 0.567 +9.88
31.590 +0.99 0.600 +10.57
32.154 +0.34 0.464 +4.66
32.092 +0.29 0.350 +1.55
32.159 +0.17 0.270 +0.41
32.304 +0.01 0.220 +0.24
32.304 0.00 0.269 +1.77
31.662 +0.58 0.205 +1.99
32.015 +0.20 0.098 +0.37
32.126 +0.06 0.109 +0.09
32.054 +0.12 0.089 0.00
The relaxation didn't finish. Its last structure:
P1; a 7.562, b 13.236, c 20.627, α 95.1, β 100.5, γ 106.6
Cs 0.287 0.119 0.449
Cs 0.871 0.366 0.358
Cs 0.622 0.123 0.116
Cs 0.211 0.376 0.039
Cs 0.444 0.617 0.271
Cs 0.034 0.871 0.190
Cs 0.800 0.625 0.961
Cs 0.382 0.879 0.887
Cs 0.124 0.620 0.639
Cs 0.707 0.867 0.543
Cs 0.977 0.136 0.810
Cs 0.567 0.382 0.728
Sr 0.078 0.738 0.413
Sr 0.659 0.992 0.329
Ca 0.831 0.499 0.162
Ca 0.252 0.249 0.245
Eu 0.497 0.492 0.497
Eu 0.923 0.251 0.585
Hg 0.419 0.751 0.078
Hg 0.587 0.248 0.921
Hg 0.004 0.004 0.002
Hg 0.175 0.495 0.842
Pb 0.343 0.007 0.668
Pb 0.751 0.751 0.755
Cl 0.942 0.613 0.285
Cl 0.373 0.644 0.436
Cl 0.853 0.579 0.474
Cl 0.790 0.834 0.385
Cl 0.718 0.378 0.044
Cl 0.299 0.895 0.353
Cl 0.781 0.119 0.461
Cl 0.633 0.630 0.119
Cl 0.131 0.624 0.123
Cl 0.209 0.875 0.041
Cl 0.547 0.870 0.200
Cl 0.709 0.878 0.038
Cl 0.121 0.126 0.126
Cl 0.498 0.143 0.280
Cl 0.993 0.114 0.296
Cl 0.029 0.370 0.209
Cl 0.383 0.366 0.372
Cl 0.526 0.383 0.201
Cl 0.463 0.132 0.793
Cl 0.796 0.127 0.959
Cl 0.295 0.124 0.962
Cl 0.377 0.371 0.882
Cl 0.221 0.870 0.539
Cl 0.884 0.379 0.879
Cl 0.299 0.629 0.962
Cl 0.223 0.171 0.609
Cl 0.713 0.094 0.643
Cl 0.634 0.342 0.558
Cl 0.054 0.375 0.709
Cl 0.142 0.402 0.523
Cl 0.606 0.620 0.620
Cl 0.987 0.623 0.794
Cl 0.468 0.606 0.801
Cl 0.469 0.848 0.724
Cl 0.881 0.875 0.877
Cl 0.996 0.907 0.701
Cs has 8 to 12 Cl at 3.45–4.26 Å (uncounted ones from 4.24); Sr has 6 Cl at 2.80–2.90 Å; Ca has 6 Cl at 2.66–2.76 Å; Eu has 6 Cl at 2.74–2.81 Å; Hg has 6 Cl at 2.58–2.88 Å; Pb has 6 Cl at 2.73–2.98 Å.
By those neighbours, the Cs polyhedra share corners, edges and faces with one another and form a three-dimensional network; the Sr polyhedra share corners with one another and form chains; the Ca polyhedra share corners with one another and form chains; the Eu polyhedra share corners with one another and form chains; the Hg polyhedra share corners with one another and form sheets; the Pb polyhedra share corners with one another and form chains. All the bonds between cations and anions together form a three-dimensional network.

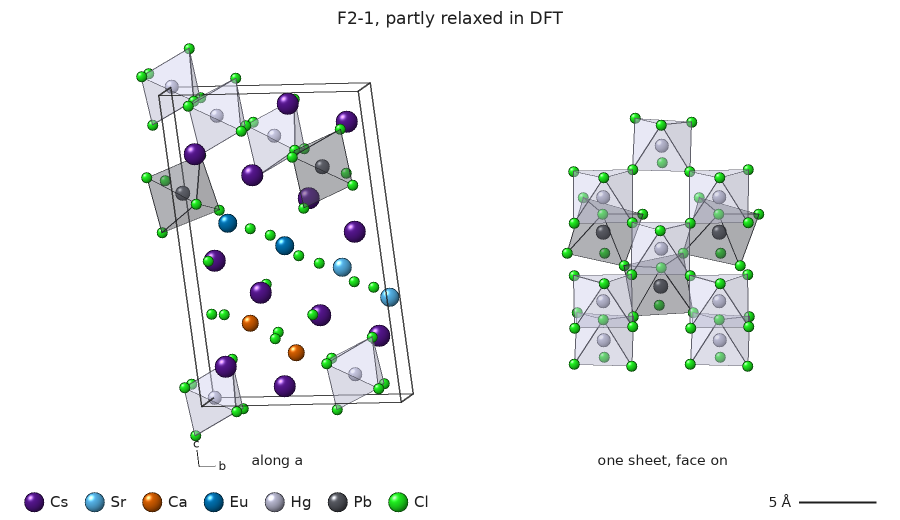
F2-1, partly relaxed in DFT, seen along a (left) and as one sheet, face on (right), with its conventional cell outlined. Polyhedra are drawn round Hg and Pb, and the bonds of Cs, Sr, Ca and Eu are left out.

Volume 32.05 Å³/atom. Energy +2.6 meV/atom above DFT's lowest, where the learned potential had +0.6 above its own lowest of these.
On the final k-mesh, 3×2×1, the largest force is 0.050 eV/Å.
It is a metal, with 0.114 states per eV and atom at the Fermi level (0.106 up and 0.007 down), whose weight in the atoms' spheres is 91% Eu f, 5% Hg s and 3% Cl p.
The net moment's size is 13.34 μB for the 60 atoms, with Eu 6.25 in the atoms' spheres.
The relaxation and the bands in r²SCAN+rVV10 took 4440 s on 60 CPU cores (AMD EPYC), not counting earlier runs of it.
The density of states per eV and atom, smeared by 0.1 eV, against the energy in eV from the Fermi level. An orbital's share counts only what lies in the atoms' spheres. Energies with no states are left out. Columns: total, Cl p, Ca d, Sr d, Cs d, Eu d, Eu f, Hg d, up, down.
-8.0: 0.23 0.02 0.00 0.00 0.00 0.00 0.00 0.14 0.11 0.11
-7.8: 0.34 0.03 0.00 0.00 0.00 0.00 0.00 0.22 0.17 0.17
-7.6: 0.18 0.01 0.00 0.00 0.00 0.00 0.00 0.12 0.09 0.09
-7.4: 0.42 0.02 0.00 0.00 0.00 0.00 0.00 0.32 0.21 0.21
-7.2: 1.18 0.02 0.00 0.00 0.00 0.00 0.00 0.96 0.59 0.59
-7.0: 0.88 0.01 0.00 0.00 0.00 0.00 0.00 0.73 0.44 0.44
-6.8: 0.14 0.01 0.00 0.00 0.00 0.00 0.00 0.09 0.07 0.07
-6.6: 0.12 0.02 0.00 0.00 0.00 0.00 0.00 0.02 0.06 0.06
-6.4: 0.07 0.01 0.00 0.00 0.00 0.00 0.00 0.01 0.04 0.03
-6.2: 0.10 0.02 0.00 0.00 0.00 0.00 0.00 0.01 0.05 0.05
-6.0: 0.05 0.01 0.00 0.00 0.00 0.00 0.00 0.00 0.03 0.03
-5.8: 0.15 0.03 0.00 0.00 0.00 0.00 0.00 0.01 0.07 0.07
-5.6: 0.09 0.02 0.00 0.00 0.00 0.00 0.00 0.01 0.05 0.05
-5.4: 0.05 0.01 0.00 0.00 0.00 0.00 0.00 0.00 0.03 0.02
-5.2: 0.22 0.07 0.00 0.00 0.00 0.00 0.00 0.00 0.13 0.09
-5.0: 0.47 0.15 0.00 0.00 0.00 0.00 0.00 0.00 0.23 0.24
-4.8: 0.60 0.19 0.00 0.00 0.00 0.00 0.00 0.00 0.30 0.30
-4.6: 0.67 0.22 0.00 0.00 0.00 0.00 0.00 0.01 0.34 0.33
-4.4: 0.94 0.32 0.00 0.01 0.00 0.01 0.00 0.01 0.48 0.46
-4.2: 1.31 0.45 0.01 0.01 0.00 0.00 0.00 0.01 0.65 0.66
-4.0: 1.57 0.55 0.01 0.01 0.00 0.00 0.00 0.02 0.78 0.79
-3.8: 1.71 0.61 0.00 0.00 0.00 0.00 0.00 0.03 0.85 0.86
-3.6: 2.04 0.75 0.00 0.00 0.00 0.00 0.00 0.04 1.02 1.02
-3.4: 2.54 0.98 0.00 0.00 0.01 0.00 0.00 0.04 1.27 1.27
-3.2: 2.43 0.97 0.00 0.00 0.00 0.00 0.00 0.03 1.20 1.23
-3.0: 1.45 0.59 0.00 0.00 0.00 0.00 0.00 0.02 0.72 0.73
-2.8: 0.66 0.27 0.00 0.00 0.00 0.00 0.00 0.02 0.33 0.33
-2.6: 0.23 0.08 0.00 0.00 0.00 0.00 0.00 0.03 0.12 0.12
-2.4: 0.19 0.07 0.00 0.00 0.00 0.00 0.00 0.03 0.09 0.09
-2.2: 0.09 0.03 0.00 0.00 0.00 0.00 0.00 0.01 0.04 0.05
-2.0: 0.14 0.05 0.00 0.00 0.00 0.00 0.00 0.01 0.07 0.07
-1.8: 0.08 0.03 0.00 0.00 0.00 0.00 0.00 0.01 0.04 0.04
-0.8: 0.11 0.00 0.00 0.00 0.00 0.00 0.11 0.00 0.11 0.00
-0.6: 0.39 0.00 0.00 0.00 0.00 0.00 0.37 0.00 0.38 0.00
-0.4: 0.43 0.01 0.00 0.00 0.00 0.00 0.39 0.00 0.42 0.01
-0.2: 0.16 0.00 0.00 0.00 0.00 0.00 0.13 0.00 0.14 0.01
0.0: 0.13 0.00 0.00 0.00 0.00 0.00 0.12 0.00 0.13 0.00
0.2: 0.06 0.01 0.00 0.00 0.00 0.00 0.01 0.00 0.04 0.03
0.4: 0.08 0.01 0.00 0.00 0.00 0.00 0.00 0.00 0.04 0.04
0.6: 0.01 0.00 0.00 0.00 0.00 0.00 0.00 0.00 0.00 0.00
0.8: 0.05 0.01 0.00 0.00 0.00 0.00 0.00 0.00 0.02 0.02
1.0: 0.05 0.01 0.00 0.00 0.00 0.00 0.00 0.00 0.03 0.03
1.2: 0.05 0.01 0.00 0.00 0.00 0.00 0.00 0.00 0.02 0.02
1.4: 0.05 0.01 0.00 0.00 0.00 0.00 0.00 0.00 0.02 0.02
1.6: 0.09 0.02 0.00 0.00 0.00 0.00 0.00 0.00 0.05 0.05
1.8: 0.11 0.02 0.00 0.00 0.00 0.00 0.00 0.00 0.05 0.06
2.0: 0.02 0.00 0.00 0.00 0.00 0.00 0.00 0.00 0.01 0.01
2.2: 0.03 0.00 0.00 0.00 0.00 0.00 0.00 0.00 0.01 0.01
2.4: 0.04 0.00 0.00 0.00 0.00 0.00 0.00 0.00 0.02 0.02
2.6: 0.07 0.00 0.00 0.00 0.00 0.00 0.00 0.00 0.04 0.03
2.8: 0.16 0.01 0.00 0.00 0.00 0.00 0.00 0.00 0.09 0.08
3.0: 0.17 0.01 0.00 0.00 0.00 0.01 0.00 0.00 0.10 0.07
3.2: 0.30 0.02 0.00 0.00 0.00 0.04 0.00 0.00 0.21 0.10
3.4: 0.22 0.01 0.00 0.00 0.00 0.03 0.00 0.00 0.15 0.07
3.6: 0.28 0.01 0.01 0.01 0.00 0.05 0.00 0.00 0.18 0.09
3.8: 0.36 0.02 0.03 0.01 0.01 0.04 0.00 0.00 0.15 0.21
4.0: 0.57 0.03 0.06 0.02 0.02 0.03 0.00 0.00 0.25 0.31
4.2: 0.64 0.02 0.09 0.04 0.03 0.03 0.00 0.00 0.30 0.35
4.4: 0.77 0.03 0.09 0.06 0.05 0.03 0.00 0.00 0.36 0.41
4.6: 0.87 0.03 0.09 0.05 0.07 0.02 0.01 0.00 0.41 0.45
4.8: 0.94 0.03 0.05 0.05 0.09 0.02 0.01 0.00 0.46 0.48
5.0: 0.90 0.03 0.05 0.04 0.10 0.02 0.02 0.00 0.44 0.46
5.2: 1.02 0.04 0.06 0.04 0.12 0.02 0.04 0.00 0.49 0.53
5.4: 1.08 0.04 0.07 0.03 0.13 0.02 0.06 0.00 0.52 0.56

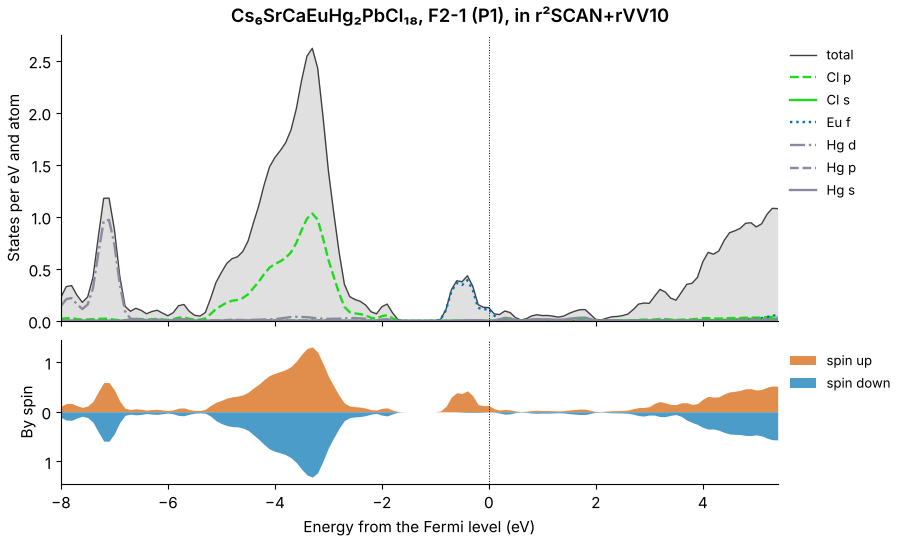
Density of states of F2-1, smeared by 0.1 eV. It is a metal. No bands along a path were calculated for this cell of 60 atoms.

F2-161, an ordering of polymorph F2, has 60 atoms in the cell that was calculated.
Its relaxation, from the learned potential's structure, with the volume in Å³/atom, the pressure in GPa, the largest force in eV/Å and the energy in meV/atom above the last step's:
32.077 +0.48 0.647 +8.19
32.722 -0.01 0.598 +8.60
32.228 +0.24 0.521 +3.52
32.162 +0.19 0.434 +1.60
32.096 +0.18 0.279 +1.13
32.229 +0.05 0.254 +0.91
32.344 -0.02 0.216 +0.66
32.353 -0.03 0.252 +0.43
32.181 +0.12 0.145 +0.09
32.181 +0.13 0.099 +0.13
32.829 -0.45 0.169 +1.02
32.178 +0.13 0.175 +0.19
32.345 -0.04 0.120 -0.08
32.265 +0.04 0.236 -0.05
32.112 +0.21 0.255 +1.06
32.197 +0.08 0.243 0.00
The relaxation didn't finish. Its last structure:
P1; a 7.588, b 13.271, c 20.665, α 79.1, β 79.5, γ 73.4
Cs 0.823 0.883 0.454
Cs 0.504 0.617 0.379
Cs 0.501 0.871 0.140
Cs 0.160 0.622 0.051
Cs 0.163 0.370 0.303
Cs 0.817 0.128 0.226
Cs 0.827 0.386 0.960
Cs 0.497 0.137 0.865
Cs 0.508 0.375 0.611
Cs 0.163 0.136 0.533
Cs 0.164 0.879 0.780
Cs 0.835 0.615 0.692
Sr 0.335 0.249 0.086
Sr 0.330 0.502 0.832
Ca 0.660 0.008 0.666
Ca 0.996 0.252 0.746
Eu 0.658 0.758 0.917
Eu 0.999 0.006 0.997
Hg 0.665 0.492 0.173
Hg 0.663 0.249 0.419
Hg 0.323 0.007 0.336
Hg 0.003 0.492 0.499
Pb 0.001 0.748 0.252
Pb 0.323 0.755 0.580
Cl 0.666 0.377 0.291
Cl 0.330 0.369 0.457
Cl 0.832 0.378 0.458
Cl 0.999 0.133 0.377
Cl 0.653 0.630 0.041
Cl 0.496 0.123 0.377
Cl 0.322 0.876 0.454
Cl 0.956 0.358 0.116
Cl 0.435 0.405 0.138
Cl 0.723 0.158 0.057
Cl 0.328 0.122 0.212
Cl 0.262 0.091 0.027
Cl 0.004 0.877 0.119
Cl 0.642 0.872 0.296
Cl 0.137 0.893 0.296
Cl 0.373 0.642 0.215
Cl 0.003 0.624 0.374
Cl 0.874 0.598 0.201
Cl 0.658 0.887 0.792
Cl 0.277 0.846 0.942
Cl 0.735 0.915 0.971
Cl 0.032 0.661 0.889
Cl 0.671 0.123 0.545
Cl 0.587 0.606 0.857
Cl 0.345 0.376 0.959
Cl 0.951 0.856 0.622
Cl 0.443 0.906 0.629
Cl 0.685 0.629 0.537
Cl 0.322 0.628 0.707
Cl 0.183 0.608 0.535
Cl 0.003 0.370 0.625
Cl 0.636 0.354 0.774
Cl 0.090 0.395 0.801
Cl 0.354 0.149 0.714
Cl 0.989 0.130 0.872
Cl 0.886 0.106 0.700
Cs has 8 to 12 Cl at 3.45–4.32 Å (uncounted ones from 4.27); Sr has 6 Cl at 2.81–2.86 Å; Ca has 6 Cl at 2.67–2.79 Å; Eu has 6 Cl at 2.75–2.82 Å; Hg has 6 Cl at 2.58–2.98 Å; Pb has 6 Cl at 2.74–2.95 Å.
By those neighbours, the Cs polyhedra share corners, edges and faces with one another and form a three-dimensional network; the Sr polyhedra share corners with one another and form isolated groups; the Ca polyhedra share corners with one another and form chains; the Eu polyhedra share corners with one another and form chains; the Hg polyhedra share corners with one another and form chains; no two Pb share an anion. All the bonds between cations and anions together form a three-dimensional network.

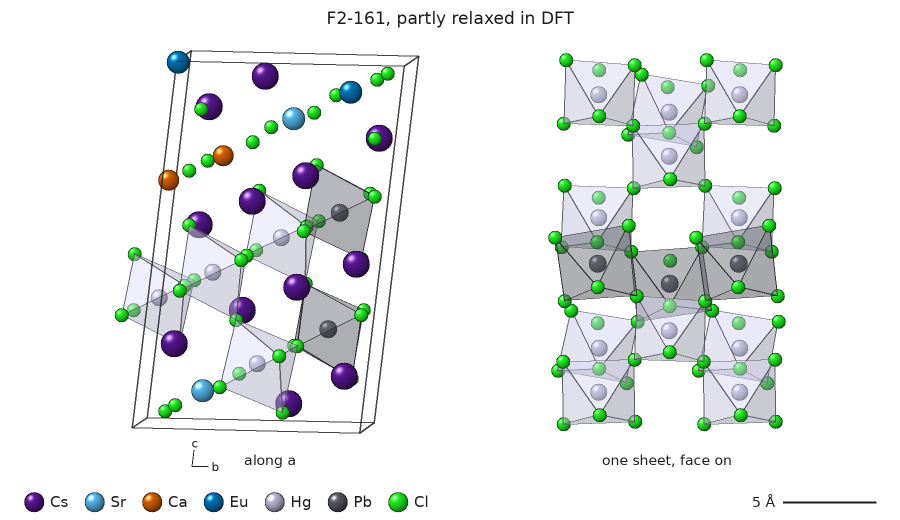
F2-161, partly relaxed in DFT, seen along a (left) and as one sheet, face on (right), with its conventional cell outlined. Polyhedra are drawn round Hg and Pb, and the bonds of Cs, Sr, Ca and Eu are left out.

Volume 32.34 Å³/atom. Energy +4.8 meV/atom above DFT's lowest, where the learned potential had +2.3 above its own lowest of these.
On the final k-mesh, 3×2×1, the largest force is 0.096 eV/Å.
It is a metal, with 0.115 states per eV and atom at the Fermi level (0.108 up and 0.007 down), whose weight in the atoms' spheres is 91% Eu f and 4% Hg s.
The net moment's size is 13.35 μB for the 60 atoms, with Eu 6.25 in the atoms' spheres.
The relaxation and the bands in r²SCAN+rVV10 took 4203 s on 60 CPU cores (Intel(R) Xeon(R) Processor), not counting earlier runs of it.
The density of states per eV and atom, smeared by 0.1 eV, against the energy in eV from the Fermi level. An orbital's share counts only what lies in the atoms' spheres. Energies with no states are left out. Columns: total, Cl p, Ca d, Sr d, Cs d, Eu d, Eu f, Hg d, Pb p, up, down.
-8.0: 0.10 0.01 0.00 0.00 0.00 0.00 0.00 0.06 0.00 0.05 0.05
-7.8: 0.27 0.02 0.00 0.00 0.00 0.00 0.00 0.17 0.00 0.13 0.13
-7.6: 0.41 0.03 0.00 0.00 0.00 0.00 0.00 0.28 0.00 0.20 0.20
-7.4: 0.31 0.01 0.00 0.00 0.00 0.00 0.00 0.22 0.00 0.15 0.15
-7.2: 1.17 0.02 0.00 0.00 0.00 0.00 0.00 0.96 0.00 0.59 0.59
-7.0: 0.79 0.02 0.00 0.00 0.00 0.00 0.00 0.64 0.00 0.40 0.40
-6.8: 0.29 0.01 0.00 0.00 0.00 0.00 0.00 0.23 0.00 0.14 0.14
-6.6: 0.08 0.01 0.00 0.00 0.00 0.00 0.00 0.01 0.00 0.04 0.04
-6.4: 0.12 0.02 0.00 0.00 0.00 0.00 0.00 0.01 0.00 0.06 0.06
-6.2: 0.14 0.03 0.00 0.00 0.00 0.00 0.00 0.02 0.00 0.07 0.07
-6.0: 0.12 0.02 0.00 0.00 0.00 0.00 0.00 0.01 0.00 0.06 0.06
-5.8: 0.05 0.01 0.00 0.00 0.00 0.00 0.00 0.00 0.00 0.02 0.02
-5.6: 0.10 0.02 0.00 0.00 0.00 0.00 0.00 0.01 0.00 0.05 0.05
-5.4: 0.04 0.01 0.00 0.00 0.00 0.00 0.00 0.00 0.00 0.02 0.02
-5.2: 0.13 0.04 0.00 0.00 0.00 0.00 0.00 0.00 0.00 0.08 0.05
-5.0: 0.56 0.18 0.00 0.00 0.00 0.00 0.00 0.00 0.01 0.29 0.28
-4.8: 0.59 0.19 0.00 0.00 0.00 0.00 0.00 0.01 0.01 0.29 0.30
-4.6: 0.61 0.20 0.00 0.00 0.00 0.00 0.00 0.01 0.01 0.31 0.30
-4.4: 0.93 0.32 0.00 0.01 0.00 0.01 0.00 0.01 0.00 0.49 0.44
-4.2: 1.39 0.48 0.01 0.01 0.00 0.00 0.00 0.01 0.00 0.69 0.70
-4.0: 1.51 0.52 0.01 0.01 0.00 0.00 0.00 0.02 0.00 0.73 0.78
-3.8: 1.63 0.57 0.00 0.00 0.00 0.00 0.00 0.03 0.00 0.81 0.82
-3.6: 2.00 0.74 0.00 0.00 0.00 0.00 0.00 0.04 0.00 1.00 1.00
-3.4: 2.49 0.96 0.00 0.00 0.01 0.00 0.00 0.04 0.00 1.25 1.24
-3.2: 2.48 0.99 0.00 0.00 0.00 0.00 0.00 0.03 0.00 1.23 1.25
-3.0: 1.67 0.68 0.00 0.00 0.00 0.00 0.00 0.02 0.00 0.83 0.84
-2.8: 0.63 0.25 0.00 0.00 0.00 0.00 0.00 0.03 0.00 0.31 0.31
-2.6: 0.27 0.10 0.00 0.00 0.00 0.00 0.00 0.04 0.00 0.14 0.14
-2.4: 0.13 0.04 0.00 0.00 0.00 0.00 0.00 0.02 0.00 0.06 0.06
-2.2: 0.07 0.03 0.00 0.00 0.00 0.00 0.00 0.01 0.00 0.04 0.04
-2.0: 0.15 0.05 0.00 0.00 0.00 0.00 0.00 0.02 0.00 0.07 0.07
-1.8: 0.10 0.03 0.00 0.00 0.00 0.00 0.00 0.01 0.00 0.05 0.05
-1.6: 0.02 0.01 0.00 0.00 0.00 0.00 0.00 0.00 0.00 0.01 0.01
-0.8: 0.09 0.00 0.00 0.00 0.00 0.00 0.09 0.00 0.00 0.09 0.00
-0.6: 0.38 0.00 0.00 0.00 0.00 0.00 0.36 0.00 0.00 0.38 0.00
-0.4: 0.44 0.00 0.00 0.00 0.00 0.00 0.40 0.00 0.00 0.43 0.01
-0.2: 0.17 0.00 0.00 0.00 0.00 0.00 0.14 0.00 0.00 0.16 0.01
0.0: 0.14 0.00 0.00 0.00 0.00 0.00 0.12 0.00 0.00 0.13 0.01
0.2: 0.02 0.00 0.00 0.00 0.00 0.00 0.01 0.00 0.00 0.01 0.00
0.4: 0.08 0.01 0.00 0.00 0.00 0.00 0.00 0.00 0.00 0.04 0.04
0.6: 0.02 0.00 0.00 0.00 0.00 0.00 0.00 0.00 0.00 0.01 0.01
0.8: 0.03 0.00 0.00 0.00 0.00 0.00 0.00 0.00 0.00 0.02 0.02
1.0: 0.08 0.01 0.00 0.00 0.00 0.00 0.00 0.00 0.00 0.04 0.04
1.2: 0.14 0.02 0.00 0.00 0.00 0.00 0.00 0.00 0.01 0.07 0.07
1.4: 0.08 0.01 0.00 0.00 0.00 0.00 0.00 0.00 0.00 0.04 0.04
1.6: 0.07 0.01 0.00 0.00 0.00 0.00 0.00 0.00 0.00 0.03 0.03
1.8: 0.05 0.01 0.00 0.00 0.00 0.00 0.00 0.00 0.00 0.02 0.03
2.0: 0.02 0.00 0.00 0.00 0.00 0.00 0.00 0.00 0.00 0.01 0.01
2.2: 0.02 0.00 0.00 0.00 0.00 0.00 0.00 0.00 0.00 0.01 0.01
2.4: 0.01 0.00 0.00 0.00 0.00 0.00 0.00 0.00 0.00 0.01 0.01
2.8: 0.01 0.00 0.00 0.00 0.00 0.00 0.00 0.00 0.00 0.01 0.00
3.0: 0.15 0.01 0.00 0.00 0.00 0.01 0.00 0.00 0.03 0.10 0.05
3.2: 0.41 0.02 0.01 0.00 0.00 0.04 0.00 0.00 0.07 0.27 0.14
3.4: 0.42 0.03 0.01 0.00 0.00 0.03 0.00 0.00 0.08 0.25 0.17
3.6: 0.44 0.03 0.01 0.01 0.01 0.05 0.00 0.00 0.05 0.27 0.17
3.8: 0.36 0.02 0.03 0.01 0.01 0.03 0.00 0.00 0.03 0.15 0.21
4.0: 0.45 0.02 0.05 0.02 0.02 0.03 0.00 0.00 0.01 0.16 0.29
4.2: 0.59 0.02 0.10 0.04 0.03 0.03 0.00 0.00 0.00 0.27 0.33
4.4: 0.85 0.03 0.10 0.08 0.05 0.02 0.00 0.00 0.00 0.42 0.43
4.6: 0.83 0.03 0.10 0.05 0.06 0.02 0.01 0.00 0.00 0.40 0.43
4.8: 0.95 0.03 0.07 0.05 0.09 0.02 0.01 0.00 0.00 0.48 0.47
5.0: 0.98 0.04 0.05 0.04 0.11 0.02 0.02 0.00 0.01 0.48 0.50
5.2: 0.94 0.03 0.05 0.03 0.11 0.02 0.03 0.00 0.00 0.44 0.50

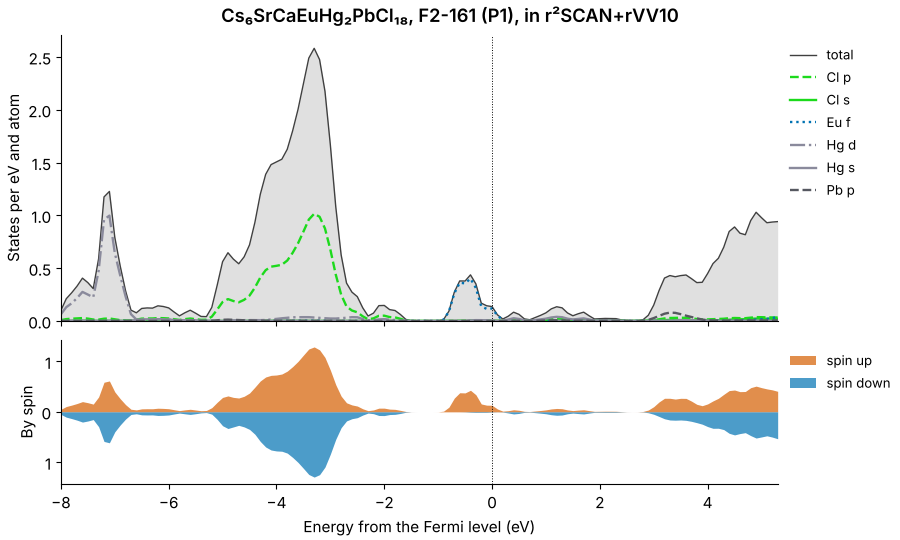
Density of states of F2-161, smeared by 0.1 eV. It is a metal. No bands along a path were calculated for this cell of 60 atoms.
